# Raman spectrum: Zr5Se4Xe12N24Cl12, polymorph S41

The nominal charges in Zr5Se4Xe12N24Cl12 are Zr +4, Se +4, Xe +4, N -3 and Cl -1.

## The Raman tensors

A vibration scatters light if it changes the polarisability. The modes are from r²SCAN+rVV10. Third-order perturbation theory in r²SCAN, in our DFT code, gives how a shift of each atom changes the cell's polarisability. It also gives an estimate of its own error.

It returned these slopes of the polarisability in Å², for a shift of each atom along each axis, and 0.718 Å² as its estimate of any one's error. They were then made to sum to zero over the atoms, and averaged over the symmetry.

| Atom | Shift | xx | yy | zz | yz | xz | xy |
| --- | --- | --- | --- | --- | --- | --- | --- |
| N1 | x | 11.4211 | 4.4456 | 3.2020 | 2.2450 | 2.6038 | 2.0920 |
| N1 | y | 7.4228 | 5.0440 | 2.8255 | 2.6288 | 2.3277 | 3.7692 |
| N1 | z | 6.9609 | 2.8780 | 3.5973 | 2.1601 | 2.8664 | 1.6640 |
| N2 | x | 2.5815 | 1.1991 | 2.1284 | 0.5756 | -0.6482 | -0.5630 |
| N2 | y | -1.6303 | -2.3875 | -2.1494 | -1.5817 | -0.0878 | 0.6797 |
| N2 | z | -2.8207 | -2.2569 | -6.8522 | -1.2258 | -0.2046 | 0.3455 |
| N3 | x | -3.5026 | -2.2494 | -1.0058 | 0.4815 | 0.8436 | -1.1904 |
| N3 | y | -2.2173 | -2.9485 | -0.7832 | 1.1068 | 0.1765 | -1.1912 |
| N3 | z | 2.3123 | 2.5772 | 1.7339 | -0.7129 | -0.5935 | 0.5907 |
| N4 | x | 4.6629 | 3.3327 | 1.6598 | 0.3460 | 0.4081 | 1.8191 |
| N4 | y | 2.0262 | 4.2371 | 1.5690 | 0.7100 | 0.0998 | 1.8936 |
| N4 | z | 1.2131 | 1.6024 | 0.9839 | 1.2403 | 0.8413 | 0.5280 |
| N5 | x | -1.7893 | -1.8179 | -1.2941 | 0.1112 | -0.0977 | 0.7233 |
| N5 | y | 2.0435 | 6.1225 | 3.1474 | 0.2376 | 0.3485 | -0.4982 |
| N5 | z | 0.4035 | 0.7663 | 0.9000 | 1.3942 | -0.2871 | 0.0557 |
| N6 | x | 1.4159 | 1.0817 | 0.9534 | -0.1912 | 0.9076 | -0.8184 |
| N6 | y | -1.5848 | -4.0033 | -2.4784 | 1.5709 | 0.1624 | 0.2230 |
| N6 | z | 1.6016 | 2.4693 | 4.1045 | -1.5874 | 0.0052 | 0.1346 |
| N7 | x | -3.1507 | -2.3688 | -1.3120 | -0.3645 | -0.7123 | -0.8355 |
| N7 | y | -1.6302 | -3.6807 | -1.1794 | -1.0849 | -0.0398 | -0.9608 |
| N7 | z | -2.7702 | -3.2676 | -2.7336 | -0.6802 | -0.2355 | -0.6008 |
| N8 | x | 16.2924 | 4.8279 | 3.9945 | 2.3519 | 3.2523 | 2.7032 |
| N8 | y | 12.4920 | 4.5151 | 3.6016 | 2.4316 | 2.0036 | 3.2233 |
| N8 | z | 11.3524 | 3.0320 | 2.6887 | 1.7055 | 1.8260 | 1.4928 |
| N9 | x | -3.0167 | -2.0494 | -1.5477 | -0.5130 | 0.3995 | 1.0108 |
| N9 | y | 2.3194 | 4.7041 | 2.1008 | 1.3737 | 0.1971 | -0.9641 |
| N9 | z | 1.3077 | 1.6275 | 1.9383 | 1.2441 | -0.4355 | -0.1450 |
| N10 | x | -3.3739 | -1.6111 | -2.5394 | -0.7496 | 0.3366 | 0.2819 |
| N10 | y | 1.4543 | 2.6354 | 2.2079 | 1.7133 | 0.3350 | -0.5714 |
| N10 | z | 2.8855 | 2.6437 | 6.6855 | 1.5767 | 0.4990 | -0.1347 |
| N11 | x | -0.7950 | -0.0486 | -0.0885 | -0.1512 | -0.2749 | -1.1940 |
| N11 | y | -3.7302 | -4.3104 | -4.1217 | -0.0334 | -0.6261 | 0.2085 |
| N11 | z | -0.9010 | -0.5994 | -1.3433 | -1.3391 | -0.1722 | -0.1016 |
| N12 | x | 1.0565 | 0.9056 | 0.9480 | -0.2665 | 0.8210 | -0.7489 |
| N12 | y | -1.6955 | -3.8222 | -2.4542 | 1.3900 | 0.0039 | 0.3098 |
| N12 | z | 1.5111 | 2.1513 | 3.6499 | -1.2275 | 0.1846 | -0.1318 |
| N13 | x | -1.0296 | -0.8388 | -0.8797 | 0.2031 | -0.6289 | 0.7861 |
| N13 | y | 1.8732 | 3.3861 | 2.4991 | -1.1601 | -0.0703 | -0.3161 |
| N13 | z | -1.3389 | -1.8875 | -3.9322 | 1.4237 | -0.0869 | 0.0086 |
| N14 | x | 3.1168 | 1.8869 | 1.4887 | 0.4856 | -0.2290 | -0.7029 |
| N14 | y | -1.8586 | -4.6095 | -2.3942 | -1.3607 | -0.1435 | 0.8249 |
| N14 | z | -1.1375 | -1.5431 | -2.0992 | -1.5355 | 0.4194 | 0.2044 |
| N15 | x | 3.6085 | 1.4736 | 2.2662 | 0.6042 | -0.3122 | -0.2769 |
| N15 | y | -1.5205 | -2.3945 | -2.4017 | -1.6090 | -0.3086 | 0.5697 |
| N15 | z | -2.8573 | -2.7300 | -7.0596 | -1.8752 | -0.8359 | 0.0523 |
| N16 | x | 0.6530 | 0.0894 | 0.0913 | 0.1188 | 0.3137 | 1.1225 |
| N16 | y | 3.6239 | 4.5908 | 3.6886 | -0.0713 | 0.5621 | -0.0952 |
| N16 | z | 0.9796 | 0.3885 | 1.3179 | 0.9847 | 0.1976 | 0.0520 |
| N17 | x | 3.1346 | 2.7481 | 1.0814 | 0.2385 | 0.2406 | 0.9302 |
| N17 | y | 1.6176 | 3.6835 | 0.9471 | 0.8235 | -0.0721 | 1.2293 |
| N17 | z | 2.4618 | 3.0957 | 3.4853 | 0.5540 | 0.0635 | 0.3519 |
| N18 | x | -1.2887 | -1.2424 | -1.0226 | 0.3175 | -0.7291 | 0.6675 |
| N18 | y | 1.3876 | 4.3492 | 2.3065 | -1.5951 | -0.0662 | -0.2994 |
| N18 | z | -1.3486 | -2.3792 | -4.0327 | 1.4180 | -0.1216 | 0.0040 |
| N19 | x | 1.6021 | 1.9650 | 1.3892 | -0.1367 | -0.0212 | -0.9610 |
| N19 | y | -2.3516 | -6.1602 | -3.0512 | -0.2757 | -0.4666 | 0.6487 |
| N19 | z | -0.4494 | -0.7002 | -0.6091 | -1.3052 | 0.3636 | -0.1832 |
| N20 | x | -12.8004 | -4.4333 | -3.8023 | -2.1423 | -2.7031 | -2.1896 |
| N20 | y | -7.7666 | -4.5551 | -3.3568 | -2.3853 | -2.2286 | -3.9011 |
| N20 | z | -7.3234 | -2.5897 | -3.5943 | -2.3143 | -3.0398 | -1.5087 |
| N21 | x | -2.9872 | -0.9960 | -1.5522 | -0.3281 | 0.5946 | 0.4757 |
| N21 | y | 1.6183 | 2.1008 | 2.6055 | 1.5189 | 0.1627 | -0.6235 |
| N21 | z | 2.7884 | 2.4288 | 7.3547 | 1.7154 | 0.7593 | -0.2015 |
| N22 | x | 3.4044 | 2.1544 | 0.8753 | -0.3556 | -0.5070 | 0.8805 |
| N22 | y | 1.9785 | 3.1232 | 0.9094 | -0.8301 | -0.1158 | 1.2429 |
| N22 | z | -2.1571 | -2.3422 | -2.3655 | 0.9527 | 0.5441 | -0.5697 |
| N23 | x | -4.3599 | -3.8360 | -1.6551 | -0.1148 | -0.0877 | -1.9322 |
| N23 | y | -2.0519 | -4.6700 | -1.2512 | -0.3730 | 0.0666 | -2.2276 |
| N23 | z | -0.9287 | -1.1336 | -1.3558 | -0.8313 | -0.7681 | -0.2592 |
| N24 | x | -14.3652 | -4.7850 | -3.5734 | -2.4224 | -3.2630 | -2.4738 |
| N24 | y | -11.8786 | -4.8241 | -3.1934 | -2.5915 | -2.1633 | -3.0159 |
| N24 | z | -10.7756 | -3.3143 | -2.8378 | -1.7157 | -1.9844 | -1.5269 |
| Cl1 | x | -1.0135 | -0.2593 | -0.0871 | 0.6480 | -1.0699 | 0.6560 |
| Cl1 | y | 5.4217 | 2.4481 | 1.0384 | 0.8568 | -0.1586 | 1.8684 |
| Cl1 | z | -1.7564 | 0.0145 | -3.6287 | 1.5706 | -0.4239 | 0.2662 |
| Cl2 | x | 1.3149 | 0.4830 | 0.8443 | -0.7452 | 1.5230 | -1.2527 |
| Cl2 | y | -5.7072 | -2.7408 | -0.5823 | -0.6768 | 0.3804 | -1.9978 |
| Cl2 | z | 2.2277 | 0.0560 | 3.5399 | -1.1404 | 1.1058 | -0.1166 |
| Cl3 | x | -6.4083 | -6.3306 | -1.4614 | -0.3327 | 1.1483 | 1.0832 |
| Cl3 | y | 0.0483 | 2.0897 | 0.8010 | 1.3139 | -0.2714 | -3.4896 |
| Cl3 | z | 2.2237 | 4.2549 | 4.8540 | 1.5673 | -2.0907 | -0.4634 |
| Cl4 | x | -1.3278 | -2.0601 | -0.1519 | -0.0398 | -1.0783 | 2.6574 |
| Cl4 | y | 1.9175 | 15.7290 | 1.2844 | -2.3378 | -0.0845 | -1.1012 |
| Cl4 | z | -0.8890 | -6.8851 | -5.4979 | 3.1896 | -0.2538 | 0.5153 |
| Cl5 | x | 1.4422 | 1.6402 | 0.1243 | 0.1475 | 1.3882 | -2.8313 |
| Cl5 | y | -2.0107 | -14.3776 | -1.3585 | 1.9009 | 0.2254 | 0.9307 |
| Cl5 | z | 1.2571 | 6.1367 | 4.5089 | -2.7563 | 0.0871 | -0.3876 |
| Cl6 | x | -4.8514 | -4.2114 | -1.2404 | 0.0711 | -1.1976 | -1.8507 |
| Cl6 | y | -1.1702 | -9.3344 | -1.2218 | -0.9578 | 0.0745 | -1.9872 |
| Cl6 | z | -1.5679 | -3.8780 | -4.3422 | -2.1586 | -1.4473 | 0.0969 |
| Cl7 | x | 4.5522 | 5.1817 | 1.4474 | 0.0261 | 1.1694 | 2.1093 |
| Cl7 | y | 1.3766 | 10.7452 | 1.0765 | 1.0443 | 0.0245 | 2.5807 |
| Cl7 | z | 1.5663 | 3.9205 | 3.9931 | 1.8314 | 1.3909 | -0.0549 |
| Cl8 | x | -0.7020 | -0.5633 | -0.3501 | 1.6087 | 1.0115 | -2.4737 |
| Cl8 | y | -5.7069 | -2.0757 | -1.5840 | 0.0786 | 0.1946 | 1.2974 |
| Cl8 | z | 2.7701 | 0.5363 | 3.6130 | -2.1697 | -0.7344 | 0.6061 |
| Cl9 | x | -3.7256 | 0.3604 | 0.4877 | -0.5614 | 1.8442 | -1.6595 |
| Cl9 | y | -3.1344 | 1.8898 | 0.0380 | -0.5981 | -2.2709 | 1.9650 |
| Cl9 | z | 5.9833 | -1.1853 | -3.8483 | 0.2790 | 0.7819 | -1.4324 |
| Cl10 | x | 0.2498 | 0.7238 | -0.0980 | -1.5511 | -0.9245 | 2.1851 |
| Cl10 | y | 5.0988 | 2.2441 | 1.4474 | 0.0630 | 0.0005 | -1.1850 |
| Cl10 | z | -2.4700 | -0.4136 | -3.7858 | 2.1324 | 0.1205 | -0.3078 |
| Cl11 | x | 6.8505 | 5.6350 | 1.5434 | 0.1226 | -0.8628 | -0.8101 |
| Cl11 | y | -0.0206 | -1.9987 | -1.1332 | -1.2942 | 0.1699 | 3.1464 |
| Cl11 | z | -1.7685 | -4.1326 | -5.2047 | -1.9048 | 2.3889 | 0.3335 |
| Cl12 | x | 4.2763 | -0.5243 | -1.1244 | 0.8166 | -1.6203 | 1.8247 |
| Cl12 | y | 3.1677 | -2.4241 | -0.0251 | 0.7793 | 2.4801 | -2.2924 |
| Cl12 | z | -5.6602 | 1.2355 | 4.2284 | -0.2591 | -1.4474 | 1.5109 |
| Se1 | x | 11.1275 | 0.8847 | 0.0808 | -0.0249 | 0.2222 | 1.5222 |
| Se1 | y | 15.6247 | 6.7870 | 2.5918 | 2.4677 | -1.1759 | 0.9446 |
| Se1 | z | 12.1291 | 3.0874 | 9.9110 | 3.1216 | -2.2082 | 0.6246 |
| Se2 | x | 6.6269 | 4.3725 | 0.8654 | 0.3986 | 0.3773 | 4.1343 |
| Se2 | y | 1.3263 | -7.8234 | -0.0233 | -0.6597 | 0.8061 | 2.2365 |
| Se2 | z | -9.2217 | -2.6379 | -9.7535 | -0.8190 | -0.0503 | -0.7349 |
| Se3 | x | -10.3459 | -0.9466 | -0.6589 | -0.0002 | -0.0852 | -1.1717 |
| Se3 | y | -15.2142 | -6.8465 | -2.4817 | -2.3415 | 0.9725 | -0.5416 |
| Se3 | z | -11.6231 | -2.8568 | -10.5533 | -2.7070 | 1.9725 | -0.7867 |
| Se4 | x | -6.7494 | -4.2819 | -0.0437 | -0.6157 | -0.6435 | -3.7276 |
| Se4 | y | -1.2704 | 7.9449 | -1.1121 | 1.4204 | -1.2677 | -2.0189 |
| Se4 | z | 8.8606 | 3.1976 | 10.1180 | 0.3026 | 0.6433 | 0.3256 |
| Zr1 | x | 1.2319 | 0.9725 | 0.2997 | 0.1239 | -0.9952 | -4.7452 |
| Zr1 | y | -1.8913 | -16.7117 | -1.5511 | -0.1357 | -0.0864 | 0.6032 |
| Zr1 | z | -6.1054 | 2.1061 | -2.1830 | -3.9892 | 0.8376 | -1.4415 |
| Zr2 | x | 40.9485 | 6.8410 | 3.1104 | 0.8602 | 2.1719 | 1.2412 |
| Zr2 | y | 6.6542 | 4.8874 | 1.5360 | 0.4469 | -4.3234 | 5.2562 |
| Zr2 | z | 12.0613 | -1.9525 | 2.4006 | 1.0747 | 2.6864 | -4.5818 |
| Zr3 | x | -42.5086 | -6.6987 | -2.8109 | -0.8992 | -2.1148 | -2.0234 |
| Zr3 | y | -7.5269 | -4.3744 | -1.1787 | -0.6782 | 4.4457 | -5.4506 |
| Zr3 | z | -13.1700 | 1.9215 | -2.7062 | -1.2066 | -2.5993 | 4.7455 |
| Zr4 | x | -2.0508 | -0.8962 | -0.5288 | 0.0024 | 1.3174 | 4.6676 |
| Zr4 | y | 1.9789 | 15.1864 | 1.5603 | 0.2528 | -0.0030 | -0.4880 |
| Zr4 | z | 6.4499 | -2.0074 | 2.2395 | 3.7586 | -0.8633 | 1.4805 |
| Zr5 | x | -0.2856 | 0.1990 | -0.1169 | -0.1327 | 0.2483 | -0.1066 |
| Zr5 | y | 0.5439 | 0.1401 | 0.2785 | -0.2887 | -0.0999 | 0.1853 |
| Zr5 | z | 0.5925 | -0.3241 | -0.3584 | 0.1156 | -0.0503 | -0.2101 |
| Xe1 | x | -0.6201 | 0.0109 | -0.0209 | -0.3324 | 0.7198 | -0.3291 |
| Xe1 | y | -0.3645 | 0.9586 | -0.5713 | 0.1173 | -0.4030 | 0.1478 |
| Xe1 | z | 0.6121 | -0.2686 | -1.3770 | -0.7924 | 0.2757 | -0.2588 |
| Xe2 | x | -0.5665 | 0.0422 | 0.5099 | 0.0332 | 0.5562 | -0.1304 |
| Xe2 | y | 0.0937 | 0.0356 | 0.3773 | -0.6001 | 0.1682 | 0.1398 |
| Xe2 | z | 0.4021 | -1.0105 | -0.4451 | 0.5080 | 0.6249 | 0.1662 |
| Xe3 | x | 0.4728 | -0.0941 | -0.5701 | -0.4303 | -0.6026 | 0.0588 |
| Xe3 | y | -0.0888 | 0.5369 | -0.5835 | -0.6679 | -0.4117 | -0.0600 |
| Xe3 | z | -0.7939 | -0.9395 | 0.3529 | -0.7481 | -0.6481 | -0.4604 |
| Xe4 | x | -0.0739 | 0.0373 | 0.8105 | 0.1564 | -0.9347 | -0.0281 |
| Xe4 | y | 0.0686 | 0.4021 | -0.2437 | 0.7977 | -0.0252 | -0.2476 |
| Xe4 | z | -1.2404 | 0.5792 | -0.5295 | -0.3653 | 0.6495 | 0.3069 |
| Xe5 | x | 0.4520 | 0.1527 | -0.1434 | -0.0197 | -0.4817 | 0.2926 |
| Xe5 | y | 0.4020 | -0.6499 | 0.8499 | 0.1847 | 0.0887 | -0.0072 |
| Xe5 | z | -0.7478 | 0.1497 | 0.0224 | 0.5088 | -0.2210 | 0.0188 |
| Xe6 | x | 0.1179 | 0.0605 | 0.0433 | 0.0879 | 0.8825 | -0.1209 |
| Xe6 | y | -0.0227 | -0.0506 | 0.3206 | 0.1469 | 0.1776 | 0.0757 |
| Xe6 | z | 1.0805 | 0.3893 | 0.0023 | 0.3216 | 0.0962 | 0.1673 |
| Xe7 | x | 0.2983 | -0.1252 | -0.1188 | 0.0821 | -0.6272 | 0.5022 |
| Xe7 | y | 0.0998 | -0.9844 | 0.2981 | 0.8337 | -0.0613 | -0.2624 |
| Xe7 | z | -0.5413 | 1.3123 | 0.4447 | -0.0384 | -0.2227 | -0.0646 |
| Xe8 | x | 0.5419 | -0.1788 | -0.2452 | -0.1136 | 0.7004 | -0.0304 |
| Xe8 | y | -0.2183 | -0.1597 | 0.0978 | -0.9256 | 0.1385 | -0.0893 |
| Xe8 | z | 0.9554 | -0.6546 | 0.8533 | 0.1737 | -0.2009 | -0.1428 |
| Xe9 | x | 0.1400 | -0.5606 | 0.3070 | -0.0894 | -0.8519 | 0.7175 |
| Xe9 | y | 0.4753 | -1.0346 | -0.1613 | -0.6575 | -0.1420 | -0.6117 |
| Xe9 | z | -0.9586 | -0.5406 | 1.2053 | -0.2412 | 0.4718 | 0.0226 |
| Xe10 | x | -0.2357 | -0.2741 | 0.0272 | 0.1402 | -0.7105 | -0.3587 |
| Xe10 | y | -0.2893 | 1.3048 | -0.3512 | -0.3175 | 0.1504 | -0.0660 |
| Xe10 | z | -0.6663 | -0.4040 | 0.7841 | -0.7176 | -0.0368 | 0.2016 |
| Xe11 | x | 0.3901 | 0.1631 | -0.5251 | 0.2848 | -0.5302 | 0.1588 |
| Xe11 | y | 0.1801 | -0.5176 | 0.1584 | -0.3989 | 0.3252 | 0.0968 |
| Xe11 | z | -0.3702 | 0.0704 | 1.7481 | 0.5456 | -0.6185 | 0.1829 |
| Xe12 | x | -0.0592 | 0.4110 | -0.0109 | -0.0653 | -0.4569 | 0.2329 |
| Xe12 | y | 0.2174 | -1.3516 | 0.8149 | 0.2778 | -0.0950 | 0.2639 |
| Xe12 | z | -0.5904 | 0.2065 | -0.2303 | 0.9934 | 0.1793 | -0.2485 |

Summing over the atoms with a mode's eigenvector, over the roots of the masses, gives its Raman tensor, in Å²/√amu. A degenerate mode has one for each partner.

| cm⁻¹ | Symmetry | xx | yy | zz | yz | xz | xy |
| --- | --- | --- | --- | --- | --- | --- | --- |
| 18.3 | A | 0.049 | -0.104 | -0.020 | 0.026 | 0.049 | -0.021 |
| 19.8 | A | 0.004 | 0.073 | 0.109 | 0.061 | -0.008 | 0.041 |
| 21.0 | A | -0.082 | 0.145 | -0.062 | 0.018 | -0.036 | 0.029 |
| 21.7 | A | -0.072 | -0.058 | -0.054 | -0.070 | -0.004 | -0.009 |
| 23.3 | A | -0.134 | 0.183 | -0.090 | -0.023 | 0.001 | -0.004 |
| 24.9 | A | 0.056 | -0.127 | -0.020 | -0.004 | -0.082 | -0.075 |
| 25.8 | A | 0.002 | 0.010 | -0.075 | -0.052 | 0.024 | 0.006 |
| 26.6 | A | 0.087 | -0.059 | -0.112 | -0.024 | -0.022 | 0.002 |
| 27.7 | A | 0.099 | -0.228 | 0.107 | -0.117 | 0.035 | -0.003 |
| 28.2 | A | 0.066 | 0.009 | -0.053 | -0.074 | -0.023 | 0.030 |
| 29.0 | A | -0.089 | -0.019 | 0.054 | -0.019 | 0.080 | -0.070 |
| 29.8 | A | 0.082 | -0.030 | -0.020 | -0.029 | -0.029 | -0.023 |
| 30.3 | A | -0.072 | -0.049 | 0.107 | 0.079 | 0.045 | -0.093 |
| 30.9 | A | 0.130 | -0.101 | -0.050 | -0.021 | -0.027 | -0.051 |
| 31.7 | A | 0.185 | 0.029 | -0.079 | 0.232 | -0.001 | 0.034 |
| 32.2 | A | -0.004 | -0.093 | 0.086 | -0.046 | -0.074 | 0.066 |
| 33.0 | A | -0.084 | 0.102 | 0.075 | 0.104 | 0.001 | 0.010 |
| 33.6 | A | -0.002 | -0.107 | 0.025 | -0.107 | 0.001 | -0.047 |
| 34.2 | A | 0.111 | -0.117 | 0.071 | 0.216 | 0.015 | 0.022 |
| 35.3 | A | -0.058 | -0.091 | 0.094 | -0.039 | -0.018 | 0.016 |
| 35.8 | A | 0.014 | 0.067 | 0.008 | -0.070 | 0.074 | -0.037 |
| 36.0 | A | 0.002 | -0.090 | 0.112 | -0.104 | 0.050 | 0.048 |
| 36.6 | A | -0.033 | -0.034 | 0.157 | 0.006 | 0.051 | 0.014 |
| 37.7 | A | 0.016 | -0.152 | -0.012 | 0.196 | -0.028 | 0.009 |
| 38.4 | A | 0.091 | -0.106 | -0.055 | -0.139 | 0.002 | -0.004 |
| 39.3 | A | 0.072 | 0.019 | 0.015 | -0.051 | -0.051 | 0.085 |
| 39.9 | A | 0.066 | -0.155 | 0.005 | 0.072 | 0.036 | -0.045 |
| 40.3 | A | 0.055 | 0.122 | -0.228 | -0.063 | 0.020 | -0.050 |
| 41.4 | A | -0.137 | 0.068 | 0.019 | 0.077 | 0.004 | -0.005 |
| 41.6 | A | -0.033 | 0.065 | 0.023 | -0.083 | 0.047 | -0.021 |
| 42.6 | A | -0.191 | 0.024 | 0.043 | 0.053 | 0.167 | -0.086 |
| 42.9 | A | -0.056 | 0.181 | -0.038 | -0.007 | -0.119 | 0.079 |
| 43.7 | A | 0.121 | -0.061 | -0.005 | 0.034 | 0.073 | -0.046 |
| 44.1 | A | 0.099 | -0.262 | 0.072 | 0.002 | -0.007 | -0.030 |
| 44.5 | A | 0.050 | -0.014 | 0.073 | 0.037 | -0.044 | 0.053 |
| 45.3 | A | 0.032 | -0.072 | -0.080 | 0.159 | 0.052 | -0.008 |
| 45.6 | A | -0.063 | 0.115 | -0.038 | 0.084 | -0.154 | 0.077 |
| 46.3 | A | 0.068 | 0.049 | -0.169 | -0.062 | -0.017 | -0.027 |
| 46.7 | A | 0.047 | 0.280 | -0.259 | -0.100 | 0.113 | 0.065 |
| 47.6 | A | 0.024 | 0.023 | 0.110 | 0.087 | -0.012 | 0.002 |
| 47.8 | A | 0.151 | -0.073 | -0.013 | 0.108 | -0.069 | -0.027 |
| 48.9 | A | -0.011 | 0.110 | 0.028 | -0.055 | -0.014 | 0.048 |
| 49.4 | A | 0.007 | -0.149 | 0.063 | 0.052 | -0.198 | 0.019 |
| 49.8 | A | 0.123 | 0.028 | -0.167 | -0.049 | 0.137 | -0.063 |
| 50.0 | A | -0.031 | -0.116 | 0.102 | -0.024 | -0.007 | -0.033 |
| 51.3 | A | -0.155 | -0.120 | 0.162 | -0.005 | -0.118 | 0.027 |
| 51.8 | A | 0.030 | -0.011 | 0.086 | -0.341 | -0.016 | 0.014 |
| 53.1 | A | 0.004 | 0.240 | -0.089 | -0.104 | 0.126 | 0.029 |
| 53.6 | A | 0.133 | -0.110 | 0.054 | 0.104 | -0.112 | 0.039 |
| 54.8 | A | 0.151 | -0.077 | -0.021 | 0.221 | 0.145 | -0.173 |
| 58.2 | A | 0.248 | -0.034 | -0.213 | -0.082 | -0.076 | -0.070 |
| 58.7 | A | -0.004 | 0.257 | 0.149 | -0.159 | -0.131 | 0.094 |
| 59.6 | A | 0.142 | 0.219 | -0.132 | 0.174 | 0.051 | -0.103 |
| 59.8 | A | -0.268 | 0.234 | -0.215 | 0.056 | -0.032 | 0.136 |
| 60.9 | A | -0.011 | 0.089 | -0.049 | -0.073 | -0.022 | -0.091 |
| 61.5 | A | 0.150 | -0.238 | -0.200 | -0.111 | 0.072 | -0.029 |
| 62.4 | A | -0.173 | -0.061 | 0.134 | -0.141 | -0.168 | 0.023 |
| 64.5 | A | -0.279 | 0.062 | 0.100 | 0.134 | -0.038 | 0.046 |
| 65.6 | A | -0.098 | 0.315 | 0.025 | -0.033 | -0.130 | 0.137 |
| 66.5 | A | 0.288 | -0.155 | -0.102 | -0.070 | 0.052 | -0.157 |
| 67.1 | A | -0.002 | 0.131 | -0.379 | 0.111 | 0.097 | -0.078 |
| 67.7 | A | -0.235 | 0.239 | -0.012 | 0.180 | 0.023 | 0.274 |
| 69.2 | A | 0.147 | -0.100 | 0.040 | -0.145 | -0.118 | 0.140 |
| 71.0 | A | 0.352 | -0.176 | -0.061 | -0.369 | -0.008 | -0.260 |
| 71.4 | A | -0.168 | 0.149 | -0.067 | 0.096 | 0.055 | -0.055 |
| 71.6 | A | -0.214 | 0.194 | 0.007 | 0.063 | 0.122 | 0.037 |
| 72.1 | A | 0.307 | -0.456 | 0.044 | 0.034 | 0.137 | -0.203 |
| 73.4 | A | -0.037 | -0.001 | -0.044 | -0.013 | -0.041 | 0.051 |
| 75.4 | A | 0.135 | 0.157 | -0.202 | -0.059 | -0.114 | -0.141 |
| 76.2 | A | -0.102 | -0.150 | 0.166 | 0.150 | 0.160 | 0.022 |
| 76.7 | A | 0.008 | -0.029 | -0.028 | -0.060 | 0.080 | -0.116 |
| 77.9 | A | -0.196 | 0.766 | -0.135 | 0.118 | -0.192 | -0.089 |
| 78.4 | A | 0.086 | 0.305 | -0.363 | 0.235 | -0.001 | -0.277 |
| 79.0 | A | -0.045 | 0.316 | -0.314 | 0.149 | 0.094 | -0.037 |
| 79.4 | A | -0.374 | -0.356 | 0.121 | -0.077 | 0.053 | -0.030 |
| 82.0 | A | -0.224 | 0.717 | 0.149 | 0.193 | 0.015 | 0.009 |
| 83.4 | A | -0.110 | 0.242 | -0.103 | 0.013 | -0.135 | 0.380 |
| 84.9 | A | 0.437 | 0.218 | -0.395 | -0.236 | -0.038 | -0.064 |
| 86.2 | A | 0.116 | -0.181 | 0.198 | -0.028 | -0.026 | 0.023 |
| 86.7 | A | -0.152 | -0.265 | -0.114 | -0.003 | -0.126 | -0.075 |
| 88.1 | A | 0.407 | 0.182 | -0.445 | -0.057 | -0.087 | -0.041 |
| 88.7 | A | 0.225 | 0.250 | -0.289 | 0.016 | -0.137 | -0.075 |
| 89.1 | A | -0.136 | -0.148 | 0.119 | 0.084 | 0.135 | 0.026 |
| 90.9 | A | 0.255 | -0.157 | -0.032 | -0.032 | 0.053 | 0.016 |
| 91.4 | A | 0.206 | 0.657 | -0.243 | -0.157 | 0.000 | 0.261 |
| 92.0 | A | -0.224 | 0.607 | -0.054 | 0.012 | -0.081 | 0.069 |
| 94.8 | A | 0.118 | 0.056 | 0.180 | -0.005 | 0.007 | 0.484 |
| 96.3 | A | -0.010 | -0.172 | 0.162 | 0.075 | 0.034 | -0.079 |
| 97.1 | A | 0.161 | -0.113 | -0.543 | -0.114 | -0.285 | 0.026 |
| 98.2 | A | 0.435 | -0.102 | -0.254 | 0.006 | 0.021 | -0.184 |
| 103.0 | A | -0.204 | 0.734 | -0.563 | 0.067 | -0.208 | -0.148 |
| 104.9 | A | -0.069 | -0.139 | -0.061 | -0.131 | 0.023 | 0.113 |
| 105.8 | A | -0.202 | -0.235 | -0.116 | -0.080 | -0.122 | 0.062 |
| 109.9 | A | -0.269 | 0.142 | 0.111 | 0.073 | -0.075 | 0.009 |
| 112.2 | A | 0.017 | 0.450 | -0.400 | -0.307 | -0.064 | 0.341 |
| 114.1 | A | 0.028 | -0.095 | 0.070 | 0.033 | 0.036 | -0.064 |
| 116.9 | A | 0.328 | 0.289 | -0.431 | -0.225 | -0.031 | 0.300 |
| 118.6 | A | 0.365 | -0.252 | -0.191 | 0.017 | 0.294 | -0.490 |
| 120.1 | A | 0.175 | 0.539 | -0.224 | -0.117 | -0.347 | 0.579 |
| 121.5 | A | 0.103 | 0.302 | -0.179 | -0.114 | -0.244 | 0.421 |
| 122.8 | A | 0.175 | 0.211 | -0.295 | -0.072 | -0.107 | 0.135 |
| 129.6 | A | 0.067 | -0.024 | 0.045 | -0.019 | 0.003 | -0.049 |
| 131.1 | A | -0.159 | -0.351 | 0.255 | -0.164 | -0.205 | 0.255 |
| 135.1 | A | -0.120 | 0.171 | -0.649 | -0.041 | 0.140 | -0.015 |
| 135.6 | A | -0.019 | -0.119 | 0.424 | 0.146 | -0.134 | 0.040 |
| 140.7 | A | -0.017 | -0.011 | -0.093 | 0.051 | -0.026 | -0.016 |
| 144.4 | A | -0.934 | 0.140 | 0.544 | 0.135 | -0.005 | -0.526 |
| 146.5 | A | -0.283 | 0.606 | -0.122 | 0.146 | -0.043 | 0.080 |
| 147.2 | A | 0.272 | 0.717 | -0.337 | 0.049 | -0.011 | -0.171 |
| 148.6 | A | 0.475 | 0.788 | -0.613 | -0.059 | -0.002 | -0.309 |
| 153.1 | A | -1.527 | 0.027 | -0.276 | 0.048 | 0.066 | 0.092 |
| 153.6 | A | 1.214 | -0.010 | 0.210 | -0.046 | -0.112 | -0.040 |
| 169.1 | A | 0.057 | -0.023 | -0.081 | 0.012 | -0.008 | 0.004 |
| 178.7 | A | -0.756 | 0.124 | 0.458 | 0.370 | -0.084 | -0.722 |
| 179.7 | A | -0.119 | 0.011 | 0.102 | 0.049 | -0.073 | -0.084 |
| 187.5 | A | 0.143 | 0.061 | 0.151 | 0.030 | -0.018 | 0.009 |
| 187.9 | A | 0.343 | 0.481 | 1.163 | 0.101 | -0.341 | 0.046 |
| 191.6 | A | 0.466 | -0.078 | -0.269 | -0.053 | -0.084 | 0.003 |
| 197.5 | A | 0.043 | 0.012 | -0.083 | 0.021 | -0.087 | 0.088 |
| 199.3 | A | 0.701 | -0.362 | -0.276 | -0.078 | 0.459 | -0.683 |
| 205.4 | A | -0.004 | -0.012 | -0.007 | -0.017 | 0.074 | -0.101 |
| 209.9 | A | -0.035 | -0.044 | 0.052 | -0.096 | -0.005 | 0.035 |
| 218.9 | A | -0.310 | -0.105 | 0.350 | -0.101 | 0.375 | -0.251 |
| 220.6 | A | 0.354 | 0.304 | -0.877 | 0.358 | -0.564 | 0.381 |
| 225.8 | A | -0.331 | 0.770 | -0.339 | 0.595 | 0.046 | -0.295 |
| 244.1 | A | 2.112 | 1.538 | 1.040 | -0.052 | -0.158 | 0.797 |
| 267.9 | A | 0.073 | 0.091 | 0.098 | 0.012 | 0.031 | -0.036 |
| 273.1 | A | -0.959 | -0.276 | -0.355 | -0.082 | -0.082 | -0.074 |
| 273.7 | A | 2.243 | 0.809 | 0.956 | 0.201 | 0.031 | 0.337 |
| 277.7 | A | 0.461 | 0.654 | 1.259 | 0.038 | -0.624 | 0.458 |
| 289.1 | A | 0.092 | 0.011 | 0.010 | -0.004 | 0.047 | 0.013 |
| 303.0 | A | -0.411 | -0.086 | -0.041 | -0.018 | -0.042 | 0.016 |
| 308.3 | A | -6.383 | -1.074 | -0.527 | -0.478 | -0.178 | -0.239 |
| 322.7 | A | -3.638 | -0.511 | -0.896 | -0.046 | -0.372 | 0.686 |
| 326.4 | A | 0.507 | 0.099 | 0.082 | 0.036 | 0.093 | -0.074 |
| 370.2 | A | 0.567 | 1.520 | 0.588 | 0.531 | 0.283 | 0.776 |
| 372.4 | A | -0.313 | -1.002 | -0.389 | -0.185 | -0.124 | -0.243 |
| 379.1 | A | 1.142 | 2.724 | 1.037 | 0.043 | -0.376 | -0.343 |
| 380.7 | A | 1.043 | 1.139 | 0.658 | 0.370 | -0.422 | -0.242 |
| 383.4 | A | -0.053 | 3.702 | 0.749 | -0.851 | 0.229 | -0.297 |
| 390.7 | A | -0.029 | 1.026 | 0.262 | -0.279 | 0.091 | -0.079 |
| 2403.1 | A | -1.930 | -1.705 | -2.964 | -0.921 | -0.227 | 0.164 |
| 2404.1 | A | 1.514 | 1.784 | 1.634 | 0.045 | 0.235 | -0.030 |
| 2404.8 | A | 1.385 | 1.929 | 2.296 | -0.470 | 0.123 | -0.239 |
| 2405.2 | A | -1.520 | -0.951 | -2.437 | -0.989 | -0.089 | 0.196 |
| 2405.8 | A | -1.789 | -2.673 | -1.958 | 0.520 | -0.161 | -0.447 |
| 2406.0 | A | 1.227 | 1.069 | 0.002 | 0.733 | 0.112 | 0.937 |
| 2406.6 | A | -1.138 | -2.587 | -1.348 | -0.197 | -0.109 | 0.333 |
| 2406.9 | A | 1.608 | 1.898 | 1.206 | 0.382 | 0.111 | 0.503 |
| 2407.5 | A | -1.175 | -1.662 | -0.941 | -0.549 | 0.147 | 0.409 |
| 2409.1 | A | 7.705 | 2.971 | 2.342 | 1.237 | 1.495 | 1.814 |
| 2409.2 | A | 0.643 | -0.576 | -0.015 | 0.884 | 0.740 | -0.145 |
| 2411.8 | A | -6.743 | -2.659 | -1.973 | -1.498 | -1.652 | -1.571 |

## The lines of a powder

A powder sees only a tensor's mean a and its anisotropy γ, summed in squares over any partners. The activity, here for each primitive cell, is 45a² + 7γ², and the depolarisation ratio is 3γ²/(45a² + 4γ²), which is 0.75 unless the mode keeps the whole symmetry. For the strongest line, at 308 cm⁻¹ (A), a² = 7.0806 and γ² = 32.3416 Å⁴/amu, so 45a² + 7γ² = 545.02. A line's area is the activity times (ν₀ − ν)⁴ (n + 1)/ν, where ν₀ is the laser's 18,797 cm⁻¹ and n is the mode's occupation, here 0.295 at 300 K. These modes include polar ones. Light that is sent straight back makes a wave along its own path, whose field mixes those modes and moves some of their scattering to other frequencies. So the waves were found for 300 directions, and each one's scattering was shared among the modes that it is made of, with a weight of 1/(1 + (Δ/15 cm⁻¹)⁴) for its distance Δ from each. That usually lowers a polar line's activity, and mixing can raise it. The depolarisation ratios are those of the plain tensors. For this line the activity that is seen becomes 539.54. As the share of the light that is sent straight back, this line's is 85.8 × 10⁻⁹ per cm and steradian.

| cm⁻¹ | Symmetry | a² | γ² | Activity (Å⁴/amu) | Activity seen | Depolarisation | Area (strongest = 100) | Kinetic energy and motion |
| --- | --- | --- | --- | --- | --- | --- | --- | --- |
| 18.3 | A | 0.0006 | 0.0281 | 0.225 | 0.226 | 0.60 | 6.9 | Xe 83% |
| 19.8 | A | 0.0039 | 0.0248 | 0.347 | 0.347 | 0.27 | 9.1 | Xe 63%, N 31% |
| 21.0 | A | 0 | 0.0548 | 0.384 | 0.385 | 0.75 | 9.0 | Xe 61%, N 25% |
| 21.7 | A | 0.0037 | 0.0154 | 0.276 | 0.276 | 0.20 | 6.1 | Xe 73%, N 22% |
| 23.3 | A | 0.0002 | 0.0900 | 0.638 | 0.637 | 0.73 | 12.1 | Xe 74%, N 16% |
| 24.9 | A | 0.0009 | 0.0625 | 0.480 | 0.479 | 0.64 | 8.0 | Xe 70%, N 25% |
| 25.8 | A | 0.0004 | 0.0164 | 0.135 | 0.135 | 0.57 | 2.1 | Xe 79% |
| 26.6 | A | 0.0008 | 0.0351 | 0.280 | 0.281 | 0.60 | 4.1 | Xe 74%, N 21% |
| 27.7 | A | 0.0001 | 0.154 | 1.08 | 1.08 | 0.75 | 14.8 | Xe 67%, N 27% |
| 28.2 | A | 0.0001 | 0.0314 | 0.222 | 0.219 | 0.73 | 2.9 | Xe 60%, N 35% |
| 29.0 | A | 0.0003 | 0.0502 | 0.366 | 0.365 | 0.70 | 4.5 | Xe 81% |
| 29.8 | A | 0.0001 | 0.0183 | 0.133 | 0.133 | 0.70 | 1.6 | Xe 72%, N 23% |
| 30.3 | A | 0 | 0.0793 | 0.556 | 0.557 | 0.75 | 6.4 | Xe 61%, N 24% |
| 30.9 | A | 0 | 0.0556 | 0.391 | 0.391 | 0.74 | 4.3 | Xe 71%, N 23% |
| 31.7 | A | 0.0020 | 0.218 | 1.61 | 1.62 | 0.68 | 17.0 | N 48%, Xe 41% |
| 32.2 | A | 0 | 0.0600 | 0.421 | 0.423 | 0.75 | 4.3 | Xe 43%, N 38% |
| 33.0 | A | 0.0010 | 0.0631 | 0.484 | 0.488 | 0.64 | 4.7 | Xe 59%, N 30% |
| 33.6 | A | 0.0008 | 0.0553 | 0.422 | 0.423 | 0.65 | 4.0 | Xe 67%, N 22% |
| 34.2 | A | 0.0005 | 0.186 | 1.32 | 1.32 | 0.73 | 12.0 | Xe 65%, N 24% |
| 35.3 | A | 0.0003 | 0.0354 | 0.263 | 0.265 | 0.68 | 2.3 | Xe 56%, N 38% |
| 35.8 | A | 0.0009 | 0.0385 | 0.310 | 0.309 | 0.59 | 2.6 | Xe 60%, N 21% |
| 36.0 | A | 0.0001 | 0.0780 | 0.549 | 0.545 | 0.74 | 4.5 | Xe 69%, N 24% |
| 36.6 | A | 0.0009 | 0.0449 | 0.354 | 0.356 | 0.61 | 2.8 | Xe 65%, N 24% |
| 37.7 | A | 0.0025 | 0.143 | 1.11 | 1.12 | 0.63 | 8.4 | N 55%, Xe 31% |
| 38.4 | A | 0.0005 | 0.0894 | 0.650 | 0.649 | 0.70 | 4.7 | Xe 46%, N 22% |
| 39.3 | A | 0.0013 | 0.0402 | 0.338 | 0.341 | 0.55 | 2.4 | Xe 68%, N 23% |
| 39.9 | A | 0.0008 | 0.0645 | 0.487 | 0.492 | 0.66 | 3.3 | Xe 51%, N 37% |
| 40.3 | A | 0.0003 | 0.124 | 0.883 | 0.882 | 0.73 | 5.8 | Xe 62%, N 27% |
| 41.4 | A | 0.0003 | 0.0521 | 0.377 | 0.375 | 0.71 | 2.3 | Xe 45%, N 22%, Cl 16% |
| 41.6 | A | 0.0003 | 0.0358 | 0.265 | 0.261 | 0.68 | 1.6 | Xe 51%, N 35% |
| 42.6 | A | 0.0017 | 0.164 | 1.23 | 1.24 | 0.67 | 7.4 | N 60%, Xe 26% |
| 42.9 | A | 0.0008 | 0.114 | 0.832 | 0.818 | 0.69 | 4.8 | N 54%, Xe 32% |
| 43.7 | A | 0.0003 | 0.0517 | 0.377 | 0.375 | 0.70 | 2.1 | Xe 53%, N 42% |
| 44.1 | A | 0.0009 | 0.124 | 0.911 | 0.932 | 0.69 | 5.2 | Xe 57%, N 31% |
| 44.5 | A | 0.0013 | 0.0244 | 0.230 | 0.226 | 0.47 | 1.2 | N 43%, Xe 22% |
| 45.3 | A | 0.0016 | 0.0964 | 0.746 | 0.759 | 0.63 | 4.0 | Xe 53%, N 36% |
| 45.6 | A | 0 | 0.138 | 0.968 | 0.959 | 0.75 | 5.0 | N 74%, Xe 17% |
| 46.3 | A | 0.0003 | 0.0665 | 0.479 | 0.483 | 0.71 | 2.4 | N 68%, Xe 28% |
| 46.7 | A | 0.0005 | 0.300 | 2.12 | 2.11 | 0.74 | 10.5 | N 52%, Xe 22%, Cl 16% |
| 47.6 | A | 0.0027 | 0.0308 | 0.339 | 0.342 | 0.37 | 1.6 | N 44%, Xe 30%, Cl 18% |
| 47.8 | A | 0.0005 | 0.0920 | 0.665 | 0.663 | 0.71 | 3.2 | Xe 56%, N 40% |
| 48.9 | A | 0.0018 | 0.0283 | 0.280 | 0.285 | 0.43 | 1.3 | Xe 76%, N 17% |
| 49.4 | A | 0.0007 | 0.164 | 1.18 | 1.19 | 0.72 | 5.3 | Xe 50%, N 34% |
| 49.8 | A | 0 | 0.141 | 0.992 | 0.977 | 0.75 | 4.3 | Xe 50%, N 22% |
| 50.0 | A | 0.0002 | 0.0414 | 0.300 | 0.297 | 0.71 | 1.3 | N 54%, Xe 33% |
| 51.3 | A | 0.0014 | 0.135 | 1.01 | 1.00 | 0.67 | 4.2 | N 54%, Xe 35% |
| 51.8 | A | 0.0012 | 0.357 | 2.55 | 2.56 | 0.72 | 10.5 | N 75%, Xe 17% |
| 53.1 | A | 0.0027 | 0.169 | 1.30 | 1.31 | 0.64 | 5.1 | N 28%, Cl 26%, Zr 19% |
| 53.6 | A | 0.0007 | 0.121 | 0.875 | 0.867 | 0.71 | 3.3 | N 84% |
| 54.8 | A | 0.0003 | 0.342 | 2.40 | 2.41 | 0.74 | 8.9 | N 74%; shifts N₂ groups |
| 58.2 | A | 0 | 0.214 | 1.50 | 1.51 | 0.75 | 4.9 | N 85% |
| 58.7 | A | 0.0179 | 0.205 | 2.24 | 2.25 | 0.38 | 7.3 | N 73% |
| 59.6 | A | 0.0058 | 0.233 | 1.90 | 1.91 | 0.59 | 6.0 | N 83%; shifts N₂ groups |
| 59.8 | A | 0.0069 | 0.297 | 2.39 | 2.38 | 0.59 | 7.4 | N 54%, Cl 22% |
| 60.9 | A | 0.0001 | 0.0572 | 0.405 | 0.404 | 0.74 | 1.2 | N 71% |
| 61.5 | A | 0.0092 | 0.192 | 1.76 | 1.76 | 0.49 | 5.2 | N 77%; shifts N₂ groups |
| 62.4 | A | 0.0011 | 0.218 | 1.58 | 1.57 | 0.71 | 4.5 | N 69% |
| 64.5 | A | 0.0015 | 0.195 | 1.43 | 1.43 | 0.69 | 3.9 | N 68%, Cl 17% |
| 65.6 | A | 0.0065 | 0.245 | 2.01 | 2.02 | 0.58 | 5.3 | N 61%, Cl 16% |
| 66.5 | A | 0.0001 | 0.272 | 1.91 | 1.89 | 0.75 | 4.8 | N 59%, Cl 17% |
| 67.1 | A | 0.0070 | 0.293 | 2.37 | 2.36 | 0.59 | 5.9 | N 77% |
| 67.7 | A | 0 | 0.492 | 3.44 | 3.47 | 0.75 | 8.6 | N 66%, Cl 17% |
| 69.2 | A | 0.0008 | 0.210 | 1.50 | 1.51 | 0.72 | 3.6 | N 89%; turns N₂ groups |
| 71.0 | A | 0.0015 | 0.843 | 5.97 | 5.95 | 0.74 | 13.5 | N 83% |
| 71.4 | A | 0.0008 | 0.125 | 0.910 | 0.900 | 0.70 | 2.0 | N 73%, Cl 16% |
| 71.6 | A | 0 | 0.186 | 1.31 | 1.39 | 0.75 | 3.1 | N 58%, Cl 30% |
| 72.1 | A | 0.0012 | 0.635 | 4.50 | 4.45 | 0.73 | 9.8 | N 80%; shifts N₂ groups |
| 73.4 | A | 0.0008 | 0.0150 | 0.139 | 0.144 | 0.48 | 0.3 | N 44%, Se 33% |
| 75.4 | A | 0.0009 | 0.230 | 1.65 | 1.66 | 0.72 | 3.4 | N 72% |
| 76.2 | A | 0.0008 | 0.233 | 1.66 | 1.71 | 0.72 | 3.4 | N 90%; shifts N₂ groups |
| 76.7 | A | 0.0003 | 0.0720 | 0.516 | 0.511 | 0.72 | 1.0 | N 90%; shifts N₂ groups |
| 77.9 | A | 0.0210 | 1.05 | 8.28 | 8.76 | 0.61 | 16.7 | N 46%, Cl 27% |
| 78.4 | A | 0.0001 | 0.743 | 5.20 | 4.81 | 0.75 | 9.1 | N 76% |
| 79.0 | A | 0.0002 | 0.397 | 2.79 | 2.79 | 0.75 | 5.2 | N 88% |
| 79.4 | A | 0.0412 | 0.266 | 3.72 | 3.70 | 0.27 | 6.8 | N 73% |
| 82.0 | A | 0.0458 | 0.786 | 7.56 | 7.48 | 0.45 | 13.0 | N 57%, Cl 23% |
| 83.4 | A | 0.0001 | 0.610 | 4.27 | 4.27 | 0.75 | 7.2 | N 50%, Cl 35% |
| 84.9 | A | 0.0075 | 0.743 | 5.54 | 5.53 | 0.67 | 9.0 | N 82% |
| 86.2 | A | 0.0019 | 0.125 | 0.964 | 0.971 | 0.64 | 1.5 | N 87%; shifts N₂ groups |
| 86.7 | A | 0.0312 | 0.0831 | 1.99 | 2.00 | 0.14 | 3.1 | N 77% |
| 88.1 | A | 0.0023 | 0.622 | 4.46 | 4.46 | 0.72 | 6.8 | N 69%, Cl 17% |
| 88.7 | A | 0.0039 | 0.351 | 2.63 | 2.65 | 0.67 | 4.0 | N 84% |
| 89.1 | A | 0.0030 | 0.147 | 1.16 | 1.15 | 0.61 | 1.7 | N 86%; shifts N₂ groups |
| 90.9 | A | 0.0005 | 0.146 | 1.05 | 1.08 | 0.72 | 1.6 | N 50%, Cl 34% |
| 91.4 | A | 0.0428 | 0.886 | 8.13 | 8.18 | 0.49 | 11.7 | Cl 65%, Zr 18% |
| 92.0 | A | 0.0120 | 0.613 | 4.83 | 4.77 | 0.61 | 6.7 | N 58%, Cl 29% |
| 94.8 | A | 0.0139 | 0.715 | 5.63 | 5.62 | 0.62 | 7.5 | N 98%; turns N₂ groups |
| 96.3 | A | 0 | 0.123 | 0.862 | 0.950 | 0.75 | 1.2 | Cl 63%, Zr 21% |
| 97.1 | A | 0.0271 | 0.662 | 5.86 | 5.88 | 0.51 | 7.5 | N 77%; turns N₂ groups |
| 98.2 | A | 0.0007 | 0.496 | 3.50 | 3.40 | 0.74 | 4.3 | N 71% |
| 103.0 | A | 0.0001 | 1.55 | 10.9 | 10.9 | 0.75 | 12.5 | N 40%, Cl 36%, Zr 15% |
| 104.9 | A | 0.0080 | 0.0973 | 1.04 | 1.39 | 0.39 | 1.5 | Zr 45%, Cl 43% |
| 105.8 | A | 0.0340 | 0.0866 | 2.14 | 1.77 | 0.14 | 1.9 | Cl 51%, N 27%, Zr 16% |
| 109.9 | A | 0 | 0.191 | 1.34 | 1.32 | 0.75 | 1.4 | Cl 44%, N 42% |
| 112.2 | A | 0.0005 | 1.19 | 8.33 | 8.56 | 0.75 | 8.4 | Cl 72% |
| 114.1 | A | 0 | 0.0415 | 0.291 | 0.230 | 0.75 | 0.2 | Cl 71% |
| 116.9 | A | 0.0038 | 0.972 | 6.98 | 6.86 | 0.72 | 6.3 | Cl 70% |
| 118.6 | A | 0.0007 | 1.33 | 9.31 | 9.69 | 0.75 | 8.7 | Cl 68%, N 15% |
| 120.1 | A | 0.0267 | 1.84 | 14.1 | 14.0 | 0.64 | 12.2 | Cl 74% |
| 121.5 | A | 0.0056 | 0.926 | 6.74 | 6.77 | 0.70 | 5.8 | Cl 79% |
| 122.8 | A | 0.0009 | 0.344 | 2.45 | 2.10 | 0.73 | 1.8 | Cl 62%, Zr 17% |
| 129.6 | A | 0.0008 | 0.0151 | 0.144 | 0.147 | 0.46 | 0.1 | Cl 58%, Zr 18%, Se 15% |
| 131.1 | A | 0.0072 | 0.690 | 5.16 | 5.15 | 0.67 | 3.9 | Cl 41%, Se 27%, Zr 17% |
| 135.1 | A | 0.0397 | 0.582 | 5.86 | 5.91 | 0.42 | 4.2 | Cl 47%, Se 33%, Zr 16% |
| 135.6 | A | 0.0091 | 0.373 | 3.02 | 2.98 | 0.59 | 2.1 | Cl 63%, Se 22% |
| 140.7 | A | 0.0016 | 0.0170 | 0.192 | 0.358 | 0.36 | 0.2 | Se 45%, Cl 33%, Zr 22%; stretches Zr–Se |
| 144.4 | A | 0.0070 | 2.64 | 18.8 | 18.6 | 0.73 | 11.8 | Cl 64%, Se 22% |
| 146.5 | A | 0.0045 | 0.762 | 5.54 | 6.93 | 0.70 | 4.3 | Se 61%, Cl 17% |
| 147.2 | A | 0.0472 | 0.937 | 8.68 | 10.6 | 0.48 | 6.5 | N 58%, Cl 24%; shifts N₂ groups |
| 148.6 | A | 0.0470 | 1.92 | 15.5 | 12.1 | 0.59 | 7.3 | Cl 37%, Se 26%, N 23% |
| 153.1 | A | 0.351 | 2.08 | 30.4 | 36.6 | 0.26 | 20.9 | N 35%, Se 27%, Cl 19% |
| 153.6 | A | 0.222 | 1.33 | 19.3 | 12.9 | 0.26 | 7.4 | Se 34%, N 25%, Cl 20% |
| 169.1 | A | 0.0002 | 0.0152 | 0.117 | 0.135 | 0.63 | 0.1 | Se 33%, Zr 33%, Cl 30%; stretches Zr–Se |
| 178.7 | A | 0.0033 | 3.17 | 22.4 | 22.5 | 0.74 | 9.9 | Cl 62%, Se 29% |
| 179.7 | A | 0 | 0.0806 | 0.565 | 0.495 | 0.75 | 0.2 | Cl 58%, N 23% |
| 187.5 | A | 0.0139 | 0.0114 | 0.707 | 2.16 | 0.05 | 0.9 | Zr 34%, Se 28%, Cl 22%; stretches Zr–Se |
| 187.9 | A | 0.438 | 0.963 | 26.5 | 25.5 | 0.12 | 10.4 | Se 58%, Cl 37% |
| 191.6 | A | 0.0016 | 0.466 | 3.33 | 3.04 | 0.72 | 1.2 | N 77%; turns N₂ groups |
| 197.5 | A | 0.0001 | 0.0601 | 0.425 | 1.77 | 0.74 | 0.7 | N 80%; turns N₂ groups |
| 199.3 | A | 0.0004 | 3.10 | 21.7 | 19.6 | 0.75 | 7.2 | N 85%; turns N₂ groups |
| 205.4 | A | 0.0001 | 0.0480 | 0.339 | 0.969 | 0.74 | 0.3 | N 53%, Se 19%, Zr 16% |
| 209.9 | A | 0.0001 | 0.0400 | 0.283 | 1.22 | 0.73 | 0.4 | Cl 72%, Zr 19%; stretches Zr–Cl |
| 218.9 | A | 0.0005 | 0.984 | 6.91 | 8.79 | 0.75 | 2.8 | Cl 66%, Se 19%; stretches Zr–Cl |
| 220.6 | A | 0.0053 | 3.23 | 22.9 | 19.3 | 0.74 | 6.0 | Cl 73%; stretches Zr–Cl |
| 225.8 | A | 0.0011 | 2.55 | 17.9 | 16.8 | 0.75 | 5.1 | Cl 76%; stretches Zr–Cl |
| 244.1 | A | 2.44 | 2.85 | 130 | 130 | 0.07 | 34.5 | Se 45%, Zr 37%, Cl 17%; stretches Zr–Se |
| 267.9 | A | 0.0077 | 0.0076 | 0.399 | 1.65 | 0.06 | 0.4 | Zr 51%, Cl 27%, Se 22%; stretches Zr–Se |
| 273.1 | A | 0.281 | 0.476 | 16.0 | 37.6 | 0.10 | 8.4 | Cl 75%; stretches Zr–Cl |
| 273.7 | A | 1.78 | 2.33 | 96.6 | 75.5 | 0.08 | 16.8 | Cl 87%; stretches Zr–Cl |
| 277.7 | A | 0.626 | 2.32 | 44.5 | 42.1 | 0.19 | 9.2 | Cl 65%, Se 18%, Zr 16%; stretches Zr–Cl |
| 289.1 | A | 0.0014 | 0.0138 | 0.160 | 0.285 | 0.35 | 0.1 | Cl 69%, Zr 30%; stretches Zr–Cl |
| 303.0 | A | 0.0322 | 0.129 | 2.35 | 7.06 | 0.20 | 1.3 | Zr 54%, Se 35%; stretches Zr–Se |
| 308.3 | A | 7.08 | 32.3 | 545 | 540 | 0.22 | 100.0 | Zr 48%, Se 31%, Cl 21%; stretches Zr–Se |
| 322.7 | A | 2.83 | 10.6 | 201 | 202 | 0.19 | 35.0 | Cl 69%, Zr 29%; stretches Zr–Cl |
| 326.4 | A | 0.0525 | 0.220 | 3.90 | 2.57 | 0.20 | 0.4 | Cl 63%, Zr 34%; stretches Zr–Cl |
| 370.2 | A | 0.795 | 3.78 | 62.3 | 66.3 | 0.22 | 9.4 | Cl 71%, Zr 29%; stretches Zr–Cl |
| 372.4 | A | 0.323 | 0.755 | 19.8 | 20.7 | 0.13 | 2.9 | Cl 76%, Zr 24%; stretches Zr–Cl |
| 379.1 | A | 2.67 | 3.46 | 144 | 159 | 0.08 | 21.7 | Cl 74%, Zr 26%; stretches Zr–Cl |
| 380.7 | A | 0.896 | 1.31 | 49.5 | 65.9 | 0.09 | 9.0 | Cl 71%, Zr 29%; stretches Zr–Cl |
| 383.4 | A | 2.15 | 14.3 | 197 | 164 | 0.28 | 22.1 | Cl 71%, Zr 29%; stretches Zr–Cl |
| 390.7 | A | 0.176 | 1.17 | 16.1 | 12.9 | 0.28 | 1.7 | Cl 66%, Zr 34%; stretches Zr–Cl |
| 2403.1 | A | 4.84 | 4.13 | 247 | 247 | 0.05 | 2.8 | N 100%; stretches N–N |
| 2404.1 | A | 2.70 | 0.229 | 123 | 123 | 0.01 | 1.4 | N 100%; stretches N–N |
| 2404.8 | A | 3.50 | 1.51 | 168 | 168 | 0.03 | 1.9 | N 100%; stretches N–N |
| 2405.2 | A | 2.68 | 4.76 | 154 | 154 | 0.10 | 1.7 | N 100%; stretches N–N |
| 2405.8 | A | 4.58 | 2.15 | 221 | 221 | 0.03 | 2.5 | N 100%; stretches N–N |
| 2406.0 | A | 0.587 | 5.61 | 65.7 | 66.0 | 0.34 | 0.7 | N 100%; stretches N–N |
| 2406.6 | A | 2.86 | 2.32 | 145 | 145 | 0.05 | 1.6 | N 100%; stretches N–N |
| 2406.9 | A | 2.47 | 1.60 | 122 | 122 | 0.04 | 1.4 | N 100%; stretches N–N |
| 2407.5 | A | 1.59 | 1.88 | 84.5 | 84.4 | 0.07 | 1.0 | N 100%; stretches N–N |
| 2409.1 | A | 18.8 | 47.0 | 1176 | 1173 | 0.14 | 13.3 | N 100%; stretches N–N |
| 2409.2 | A | 0.0003 | 5.17 | 36.2 | 43.4 | 0.75 | 0.5 | N 100%; stretches N–N |
| 2411.8 | A | 14.4 | 42.3 | 943 | 939 | 0.16 | 10.6 | N 100%; stretches N–N |

The modes at 25i cm⁻¹ (A), 22i cm⁻¹ (A), 7i cm⁻¹ (A), 5 cm⁻¹ (A), 9 cm⁻¹ (A), 10 cm⁻¹ (A), 12 cm⁻¹ (A), 14 cm⁻¹ (A), 15 cm⁻¹ (A), 17 cm⁻¹ (A), 17 cm⁻¹ (A), 19 cm⁻¹ (A), 22 cm⁻¹ (A), 23 cm⁻¹ (A) and 24 cm⁻¹ (A) can't be told from zero, as the noise in the force constants is worth up to 46 cm⁻¹ there.

The Raman tensors are static ones, which hold for a laser well below the crystal's electronic transitions. On its k-mesh, r²SCAN+rVV10 gives 2.17 eV for both the gap and the smallest direct gap. The r²SCAN run for the field gives a gap of 2.13 eV on its own mesh. The laser's 2.33 eV is above every gap calculated here, so the crystal is likely to absorb the light and scatter it resonantly.

These gaps are only a guide to where absorption starts, since semilocal functionals tend to make gaps too small, a k-mesh can miss the band edges, and excitons are left out. The modes' frequencies and symmetries don't depend on the laser, but the strengths are those of scattering far from resonance, and a spectrum measured with this laser may have different ones.

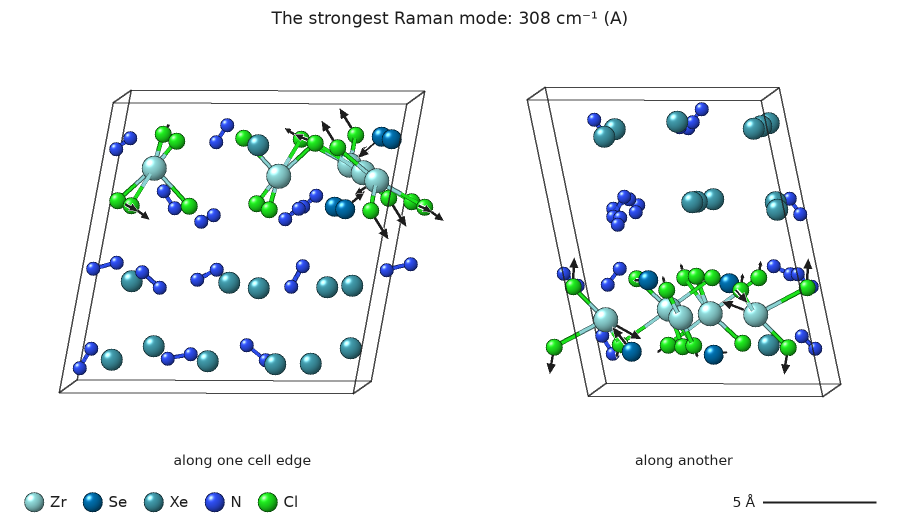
The strongest Raman mode of polymorph S41 of Zr5Se4Xe12N24Cl12, at 308 cm⁻¹ (A). Its kinetic energy and motion: Zr 48%, Se 31%, Cl 21%; stretches Zr–Se. The arrows give the atoms' displacements, much enlarged and seen along two edges of the cell. Those under 15% of the largest are left out.

With each line a Lorentzian of 6 cm⁻¹, an assumed width, the spectrum's peaks are as follows, in % of the tallest.

| cm⁻¹ | Height |
| --- | --- |
| 32 | 71.8 |
| 46 | 59.5 |
| 60 | 50.3 |
| 71 | 54.4 |
| 78 | 61.6 |
| 91 | 42.5 |
| 103 | 25.2 |
| 113 | 20.2 |
| 120 | 32.3 |
| 135 | 13.0 |
| 147 | 30.0 |
| 153 | 34.5 |
| 179 | 12.6 |
| 188 | 14.0 |
| 199 | 9.8 |
| 220 | 10.7 |
| 225 | 8.7 |
| 244 | 34.9 |
| 274 | 29.1 |
| 308 | 100.0 |
| 323 | 38.9 |
| 371 | 15.9 |
| 380 | 38.8 |
| 2409 | 25.3 |

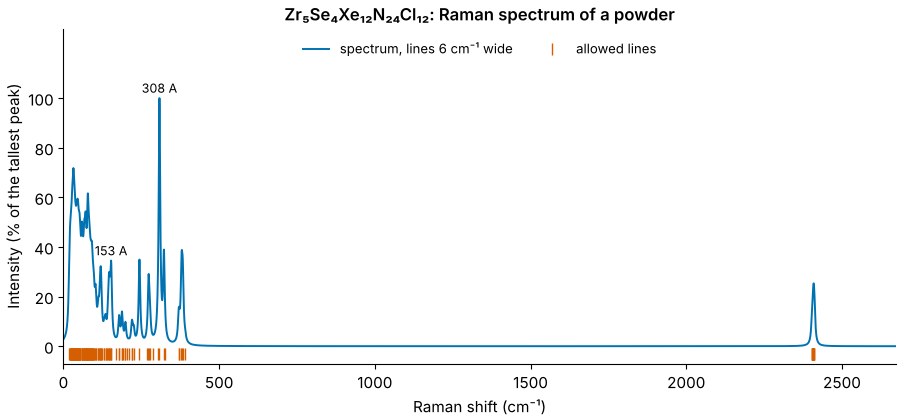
The Stokes Raman spectrum of a powder of polymorph S41 of Zr5Se4Xe12N24Cl12, for a laser at 532 nm and 300 K, with resonance left out, with an assumed width of 6 cm⁻¹. The ticks mark every real line that symmetry allows.

## Error bars

The program's estimate of 0.718 Å² is 2% of the largest slope, 42.5 Å². An area goes as a slope's square, so the strongest lines' areas are within about 4%, and weak lines' less well.

The error bars are numerical, and rounded up. They leave out the functional's own error, which is usually the larger, and all effects of temperature.

```
Our DFT code, r²SCAN, the Raman tensors by third-order perturbation theory: 57 atoms (P1 at rest), 3×2×2 k-points, 500 eV, 28 s on one NVIDIA H100 GPU
```

## Limits

The polarisability is the static one. Widths are assumed, and overtones and longitudinal lines are left out.

Further known sources of error: the size of the finite steps or strains.
